# The electronic properties of each polymorph of Sr2CdSi6Pb3O18

The nominal charges in Sr2CdSi6Pb3O18 are Sr +2, Cd +2, Si +4, Pb +2 and O -2. A search with a learned interatomic potential found its low states, of which a few were chosen to stand for the rest. The states were relaxed in DFT (VASP 6.6.1, r²SCAN+rVV10, PAW, a cutoff of 600 eV, no spin-orbit coupling and no U), keeping their symmetry. They were picked by the potential's energies, as the lowest states of the close polymorphs and of some unlike ones, with samples of the orderings, so some low states are left out. The relaxations used a coarser k-mesh than the final energies and bands. A structure is given by its space group, its conventional cell in Å and degrees, and one atom of each site, with its Wyckoff position and fractional coordinates. Wave vectors and meshes refer to the primitive cell that was calculated, which isn't always the one printed. An atom's neighbours are those within 1.2 times the distance of its nearest, with each distance scaled by the two atoms' covalent radii, and any within the sum of those radii.

The states, with their space group (at a looser tolerance than in the listed structures), their energy in meV per atom above the lowest in DFT and in the learned potential, their volume in Å³/atom, and their r²SCAN+rVV10 gap in eV:
F1-1 (one ordering of polymorph F1), P-1: 0.0, 0.0, 13.84, 4.20 (6.37 in the hybrid)
F1-7 (an ordering of polymorph F1), P1: +1.0, +1.4, 13.81, 3.95 (6.07 in the hybrid)
F1-13 (an ordering of polymorph F1), P-1: +1.2, +2.1, 13.78, 3.88 (5.98 in the hybrid)
F3-1 (one ordering of polymorph F3), P1: +1.4, +1.3, 13.73, 4.17 (6.27 in the hybrid)
F2-1 (one ordering of polymorph F2), P1: +3.5, +3.0, 13.83, 3.72 (5.80 in the hybrid)
F3-4 (an ordering of polymorph F3), P1: +3.7, +3.5, 13.83, 4.25 (6.44 in the hybrid)
S37 (an ordered state), P-1: +3.8, +2.7, 13.97, 4.13 (6.26 in the hybrid)
F2-3 (an ordering of polymorph F2), P1: +5.6, +5.3, 13.89, 3.82 (5.93 in the hybrid)
F3-15 (an ordering of polymorph F3), P1: +5.9, +6.5, 13.82, 3.81 (5.92 in the hybrid)
F1-44 (an ordering of polymorph F1), P1: +6.4, +7.4, 13.80, 3.93 (6.05 in the hybrid)
F2-21 (an ordering of polymorph F2), P1: +8.4, +8.9, 13.86, 3.86 (5.96 in the hybrid)
F2-81 (an ordering of polymorph F2), P1: +12.2, +13.1, 13.87, 3.85 (5.97 in the hybrid)
F1-SQS (a special quasirandom structure of polymorph F1), P1: +19.6, +21.8, 13.85, 3.89 (5.99 in the hybrid)
S614 (an ordered state), P-1: +22.4, +17.4, 14.38, 4.07 (6.24 in the hybrid)
F3-56 (an ordering of polymorph F3), P1: +24.9, +10.2, 13.86, 4.00 (6.08 in the hybrid)
S1482 (an ordered state), P1: +40.0, +37.6, 14.52, 4.52 (6.75 in the hybrid)
The hybrid's share of exact exchange is 1/ε∞. For S37, S614, S1482, F1-13, F1-44, F1-7, F3-1, F3-15, F3-4, F3-56, F2-1, F2-21, F2-81 and F2-3 it was taken from another low structure's ε∞. Any other ordering takes its framework's.

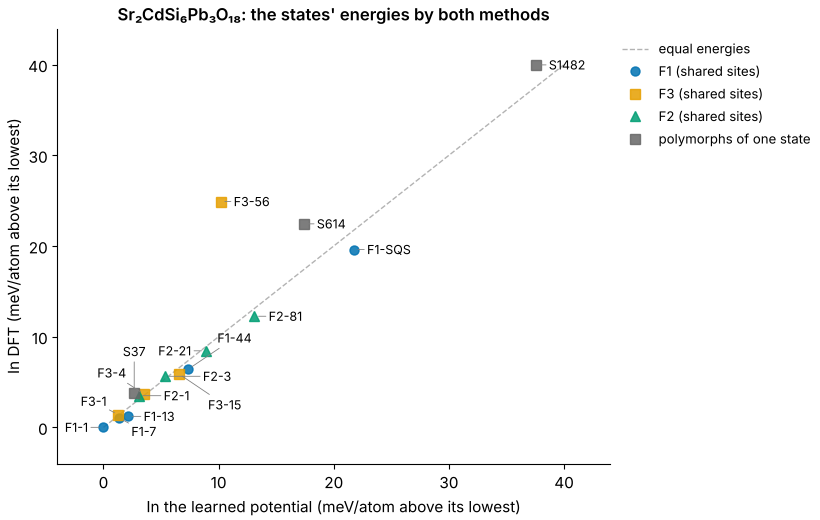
The static energies of the 16 states relaxed in r²SCAN+rVV10 against the learned potential's, by polymorph. Both put F1-1 lowest. After a common shift the two differ by 3.8 meV/atom, as a root mean square.

## Each polymorph's properties

Each polymorph has its own properties, averaged over its own orderings and no others. An ordering's share is the potential's, for all the orderings that it stands for, times the Boltzmann factor of what DFT changes in the energy of its cell. Where one ordering's DFT energy is rough, its polymorph keeps the potential's shares, and DFT moves no weight. An error of 1 meV per atom in a large cell is several kT, so DFT's shares can fall on one ordering by chance, and the average under the potential's own shares follows in brackets. The spread is that over the orderings. The polymorphs' properties are for static structures, with no thermal expansion and no shift of the gap by vibrations.

Polymorph F1 at 100 K: F1-1 99%, F1-7 1.1%. That is 1.0 effective orderings, and DFT moved 1.3% of the weight.
volume: 13.84 Å³/atom, spread 0.00 (13.84)
r²SCAN+rVV10 gap: 4.195 eV, spread 0.031 (4.199)
r²SCAN+rVV10 direct gap: 4.214 eV, spread 0.032 (4.218)
gap in the hybrid: 6.362 eV, spread 0.036 (6.366)
mean inverse hole mass: 0.09 per electron mass, spread 0.00 (0.09)
mean inverse electron mass: 0.65 per electron mass, spread 0.01 (0.65)
framework's ε∞: 3.34

Polymorph F1 at 200 K: F1-1 79%, F1-7 16%, F1-13 4.7%. That is 1.5 effective orderings, and DFT moved 15% of the weight.
volume: 13.83 Å³/atom, spread 0.01 (13.84)
r²SCAN+rVV10 gap: 4.144 eV, spread 0.109 (4.185)
r²SCAN+rVV10 direct gap: 4.160 eV, spread 0.114 (4.203)
gap in the hybrid: 6.301 eV, spread 0.129 (6.350)
mean inverse hole mass: 0.08 per electron mass, spread 0.01 (0.09)
mean inverse electron mass: 0.64 per electron mass, spread 0.03 (0.65)
framework's ε∞: 3.34, over 79% of the weight

Polymorph F1 at 300 K: F1-1 58%, F1-7 31%, F1-13 11%. That is 2.3 effective orderings, and DFT moved 22% of the weight.
volume: 13.82 Å³/atom, spread 0.02 (13.83)
r²SCAN+rVV10 gap: 4.085 eV, spread 0.134 (4.148)
r²SCAN+rVV10 direct gap: 4.099 eV, spread 0.140 (4.164)
gap in the hybrid: 6.232 eV, spread 0.159 (6.306)
mean inverse hole mass: 0.08 per electron mass, spread 0.02 (0.08)
mean inverse electron mass: 0.62 per electron mass, spread 0.04 (0.64)
framework's ε∞: 3.34, over 58% of the weight

Polymorph F1 at 450 K: F1-7 41%, F1-1 40%, F1-13 19%. That is 2.7 effective orderings, and DFT moved 19% of the weight.
volume: 13.82 Å³/atom, spread 0.02 (13.82)
r²SCAN+rVV10 gap: 4.035 eV, spread 0.135 (4.092)
r²SCAN+rVV10 direct gap: 4.047 eV, spread 0.141 (4.105)
gap in the hybrid: 6.172 eV, spread 0.160 (6.239)
mean inverse hole mass: 0.08 per electron mass, spread 0.03 (0.08)
mean inverse electron mass: 0.60 per electron mass, spread 0.05 (0.62)
framework's ε∞: 3.34, over 40% of the weight

Polymorph F1 at 600 K: F1-7 45%, F1-1 31%, F1-13 24%, F1-44 1.1%. That is 2.9 effective orderings, and DFT moved 14% of the weight.
volume: 13.81 Å³/atom, spread 0.02 (13.82)
r²SCAN+rVV10 gap: 4.009 eV, spread 0.130 (4.053)
r²SCAN+rVV10 direct gap: 4.020 eV, spread 0.134 (4.065)
gap in the hybrid: 6.141 eV, spread 0.153 (6.194)
mean inverse hole mass: 0.08 per electron mass, spread 0.03 (0.08)
mean inverse electron mass: 0.59 per electron mass, spread 0.05 (0.61)
framework's ε∞: 3.34, over 31% of the weight

Polymorph F1 at 750 K: F1-7 45%, F1-13 27%, F1-1 25%, F1-44 3.2%. That is 3.0 effective orderings, and DFT moved 12% of the weight.
volume: 13.81 Å³/atom, spread 0.02 (13.81)
r²SCAN+rVV10 gap: 3.992 eV, spread 0.123 (4.028)
r²SCAN+rVV10 direct gap: 4.004 eV, spread 0.127 (4.039)
gap in the hybrid: 6.121 eV, spread 0.146 (6.163)
mean inverse hole mass: 0.09 per electron mass, spread 0.04 (0.08)
mean inverse electron mass: 0.58 per electron mass, spread 0.06 (0.60)
framework's ε∞: 3.34, over 25% of the weight

Polymorph F1 at 900 K: F1-7 43%, F1-13 29%, F1-1 21%, F1-44 6.9%. That is 3.1 effective orderings, and DFT moved 11% of the weight.
volume: 13.81 Å³/atom, spread 0.02 (13.81)
r²SCAN+rVV10 gap: 3.981 eV, spread 0.117 (4.009)
r²SCAN+rVV10 direct gap: 3.993 eV, spread 0.120 (4.021)
gap in the hybrid: 6.108 eV, spread 0.139 (6.141)
mean inverse hole mass: 0.09 per electron mass, spread 0.04 (0.09)
mean inverse electron mass: 0.57 per electron mass, spread 0.07 (0.59)
framework's ε∞: 3.34, over 21% of the weight

Polymorph F1 at 1050 K: F1-7 40%, F1-13 29%, F1-1 18%, F1-44 12%. That is 3.4 effective orderings, and DFT moved 10% of the weight.
volume: 13.81 Å³/atom, spread 0.02 (13.81)
r²SCAN+rVV10 gap: 3.972 eV, spread 0.111 (3.995)
r²SCAN+rVV10 direct gap: 3.986 eV, spread 0.113 (4.008)
gap in the hybrid: 6.097 eV, spread 0.132 (6.125)
mean inverse hole mass: 0.10 per electron mass, spread 0.05 (0.09)
mean inverse electron mass: 0.56 per electron mass, spread 0.09 (0.57)
framework's ε∞: 3.34, over 18% of the weight

Polymorph F1 at 1200 K: F1-7 37%, F1-13 29%, F1-44 18%, F1-1 16%. That is 3.6 effective orderings, and DFT moved 10% of the weight.
volume: 13.80 Å³/atom, spread 0.02 (13.81)
r²SCAN+rVV10 gap: 3.965 eV, spread 0.105 (3.984)
r²SCAN+rVV10 direct gap: 3.981 eV, spread 0.106 (3.999)
gap in the hybrid: 6.089 eV, spread 0.124 (6.111)
mean inverse hole mass: 0.11 per electron mass, spread 0.06 (0.10)
mean inverse electron mass: 0.54 per electron mass, spread 0.10 (0.56)
framework's ε∞: 3.34, over 16% of the weight

Polymorph F1 at 1500 K: F1-44 32%, F1-7 30%, F1-13 26%, F1-1 11%. That is 3.6 effective orderings, and DFT moved 7.7% of the weight.
volume: 13.80 Å³/atom, spread 0.02 (13.80)
r²SCAN+rVV10 gap: 3.954 eV, spread 0.092 (3.967)
r²SCAN+rVV10 direct gap: 3.976 eV, spread 0.093 (3.987)
gap in the hybrid: 6.077 eV, spread 0.109 (6.092)
mean inverse hole mass: 0.13 per electron mass, spread 0.07 (0.12)
mean inverse electron mass: 0.51 per electron mass, spread 0.11 (0.52)
framework's ε∞: 3.34, over 11% of the weight

Polymorph F1 at 1800 K: F1-44 45%, F1-7 24%, F1-13 22%, F1-1 8.4%. That is 3.1 effective orderings, and DFT moved 5.9% of the weight.
volume: 13.80 Å³/atom, spread 0.01 (13.80)
r²SCAN+rVV10 gap: 3.947 eV, spread 0.081 (3.956)
r²SCAN+rVV10 direct gap: 3.974 eV, spread 0.081 (3.981)
gap in the hybrid: 6.069 eV, spread 0.095 (6.079)
mean inverse hole mass: 0.15 per electron mass, spread 0.07 (0.14)
mean inverse electron mass: 0.47 per electron mass, spread 0.12 (0.49)
framework's ε∞: 3.34, over 8.4% of the weight

Polymorph F3 at 100 K: F3-1 100%. That is 1.0 effective orderings, and the weights are the potential's.
volume: 13.73 Å³/atom, spread 0.00 (13.73)
r²SCAN+rVV10 gap: 4.175 eV, spread 0.000 (4.175)
r²SCAN+rVV10 direct gap: 4.181 eV, spread 0.001 (4.181)
gap in the hybrid: 6.274 eV, spread 0.001 (6.274)
mean inverse hole mass: 0.06 per electron mass, spread 0.00 (0.06)
mean inverse electron mass: 0.41 per electron mass, spread 0.00 (0.41)

Polymorph F3 at 200 K: F3-1 99%. That is 1.0 effective orderings, and DFT moved under 0.05% of the weight.
volume: 13.73 Å³/atom, spread 0.01 (13.73)
r²SCAN+rVV10 gap: 4.175 eV, spread 0.006 (4.175)
r²SCAN+rVV10 direct gap: 4.181 eV, spread 0.007 (4.181)
gap in the hybrid: 6.275 eV, spread 0.012 (6.275)
mean inverse hole mass: 0.06 per electron mass, spread 0.00 (0.06)
mean inverse electron mass: 0.41 per electron mass, spread 0.01 (0.41)

Polymorph F3 at 300 K: F3-1 97%, F3-4 2.9%. That is 1.1 effective orderings, and DFT moved 0.1% of the weight.
volume: 13.73 Å³/atom, spread 0.02 (13.73)
r²SCAN+rVV10 gap: 4.177 eV, spread 0.019 (4.177)
r²SCAN+rVV10 direct gap: 4.183 eV, spread 0.020 (4.183)
gap in the hybrid: 6.279 eV, spread 0.032 (6.279)
mean inverse hole mass: 0.06 per electron mass, spread 0.00 (0.06)
mean inverse electron mass: 0.42 per electron mass, spread 0.03 (0.42)

Polymorph F3 at 450 K: F3-1 88%, F3-4 10%, F3-15 1.8%. That is 1.3 effective orderings, and DFT moved 1.3% of the weight.
volume: 13.74 Å³/atom, spread 0.03 (13.74)
r²SCAN+rVV10 gap: 4.176 eV, spread 0.055 (4.181)
r²SCAN+rVV10 direct gap: 4.182 eV, spread 0.057 (4.187)
gap in the hybrid: 6.284 eV, spread 0.071 (6.289)
mean inverse hole mass: 0.06 per electron mass, spread 0.01 (0.06)
mean inverse electron mass: 0.43 per electron mass, spread 0.05 (0.43)

Polymorph F3 at 600 K: F3-1 76%, F3-4 17%, F3-15 7.0%. That is 1.6 effective orderings, and DFT moved 4.0% of the weight.
volume: 13.75 Å³/atom, spread 0.04 (13.75)
r²SCAN+rVV10 gap: 4.162 eV, spread 0.101 (4.177)
r²SCAN+rVV10 direct gap: 4.169 eV, spread 0.103 (4.185)
gap in the hybrid: 6.278 eV, spread 0.117 (6.293)
mean inverse hole mass: 0.06 per electron mass, spread 0.01 (0.06)
mean inverse electron mass: 0.45 per electron mass, spread 0.07 (0.45)

Polymorph F3 at 750 K: F3-1 63%, F3-4 22%, F3-15 15%. That is 2.1 effective orderings, and DFT moved 7.2% of the weight.
volume: 13.77 Å³/atom, spread 0.05 (13.76)
r²SCAN+rVV10 gap: 4.137 eV, spread 0.141 (4.162)
r²SCAN+rVV10 direct gap: 4.144 eV, spread 0.144 (4.170)
gap in the hybrid: 6.257 eV, spread 0.158 (6.283)
mean inverse hole mass: 0.06 per electron mass, spread 0.01 (0.06)
mean inverse electron mass: 0.48 per electron mass, spread 0.08 (0.46)

Polymorph F3 at 900 K: F3-1 52%, F3-4 24%, F3-15 24%. That is 2.6 effective orderings, and DFT moved 10% of the weight.
volume: 13.78 Å³/atom, spread 0.05 (13.77)
r²SCAN+rVV10 gap: 4.106 eV, spread 0.169 (4.137)
r²SCAN+rVV10 direct gap: 4.113 eV, spread 0.173 (4.144)
gap in the hybrid: 6.230 eV, spread 0.188 (6.260)
mean inverse hole mass: 0.06 per electron mass, spread 0.01 (0.06)
mean inverse electron mass: 0.50 per electron mass, spread 0.09 (0.48)

Polymorph F3 at 1050 K: F3-1 43%, F3-15 32%, F3-4 25%. That is 2.9 effective orderings, and DFT moved 12% of the weight.
volume: 13.79 Å³/atom, spread 0.05 (13.79)
r²SCAN+rVV10 gap: 4.077 eV, spread 0.187 (4.107)
r²SCAN+rVV10 direct gap: 4.084 eV, spread 0.190 (4.115)
gap in the hybrid: 6.202 eV, spread 0.207 (6.230)
mean inverse hole mass: 0.06 per electron mass, spread 0.01 (0.07)
mean inverse electron mass: 0.52 per electron mass, spread 0.09 (0.48)

Polymorph F3 at 1200 K: F3-15 39%, F3-1 36%, F3-4 25%. That is 2.9 effective orderings, and DFT moved 15% of the weight.
volume: 13.79 Å³/atom, spread 0.05 (13.80)
r²SCAN+rVV10 gap: 4.051 eV, spread 0.196 (4.078)
r²SCAN+rVV10 direct gap: 4.058 eV, spread 0.200 (4.086)
gap in the hybrid: 6.177 eV, spread 0.218 (6.199)
mean inverse hole mass: 0.06 per electron mass, spread 0.01 (0.08)
mean inverse electron mass: 0.53 per electron mass, spread 0.09 (0.48)

Polymorph F3 at 1500 K: F3-15 50%, F3-1 27%, F3-4 24%. That is 2.7 effective orderings, and DFT moved 31% of the weight.
volume: 13.80 Å³/atom, spread 0.04 (13.82)
r²SCAN+rVV10 gap: 4.012 eV, spread 0.203 (4.034)
r²SCAN+rVV10 direct gap: 4.018 eV, spread 0.207 (4.043)
gap in the hybrid: 6.137 eV, spread 0.226 (6.147)
mean inverse hole mass: 0.06 per electron mass, spread 0.01 (0.11)
mean inverse electron mass: 0.55 per electron mass, spread 0.09 (0.46)

Polymorph F3 at 1800 K: F3-15 56%, F3-4 22%, F3-1 21%. That is 2.4 effective orderings, and DFT moved 47% of the weight.
volume: 13.80 Å³/atom, spread 0.04 (13.83)
r²SCAN+rVV10 gap: 3.986 eV, spread 0.202 (4.010)
r²SCAN+rVV10 direct gap: 3.991 eV, spread 0.206 (4.020)
gap in the hybrid: 6.110 eV, spread 0.226 (6.115)
mean inverse hole mass: 0.06 per electron mass, spread 0.01 (0.14)
mean inverse electron mass: 0.56 per electron mass, spread 0.08 (0.43)

Polymorph F2 at 100 K: F2-1 100%. That is 1.0 effective orderings, and the weights are the potential's.
volume: 13.83 Å³/atom
r²SCAN+rVV10 gap: 3.719 eV, spread 0.000 (3.719)
r²SCAN+rVV10 direct gap: 3.719 eV, spread 0.000 (3.719)
gap in the hybrid: 5.795 eV, spread 0.000 (5.795)
mean inverse hole mass: 0.17 per electron mass, spread 0.00 (0.17)
mean inverse electron mass: 0.72 per electron mass, spread 0.00 (0.72)

Polymorph F2 at 200 K: F2-1 100%. That is 1.0 effective orderings, and DFT moved under 0.05% of the weight.
volume: 13.83 Å³/atom, spread 0.00 (13.83)
r²SCAN+rVV10 gap: 3.719 eV, spread 0.003 (3.719)
r²SCAN+rVV10 direct gap: 3.719 eV, spread 0.003 (3.719)
gap in the hybrid: 5.795 eV, spread 0.003 (5.795)
mean inverse hole mass: 0.17 per electron mass, spread 0.00 (0.17)
mean inverse electron mass: 0.72 per electron mass, spread 0.01 (0.72)

Polymorph F2 at 450 K: F2-1 93%, F2-3 3.9%, F2-21 3.1%. That is 1.2 effective orderings, and DFT moved 3.1% of the weight.
volume: 13.83 Å³/atom, spread 0.01 (13.83)
r²SCAN+rVV10 gap: 3.727 eV, spread 0.031 (3.723)
r²SCAN+rVV10 direct gap: 3.729 eV, spread 0.037 (3.724)
gap in the hybrid: 5.806 eV, spread 0.039 (5.801)
mean inverse hole mass: 0.17 per electron mass, spread 0.02 (0.17)
mean inverse electron mass: 0.70 per electron mass, spread 0.05 (0.71)

Polymorph F2 at 600 K: F2-1 78%, F2-21 13%, F2-3 8.5%. That is 1.6 effective orderings, and DFT moved 8.7% of the weight.
volume: 13.84 Å³/atom, spread 0.02 (13.83)
r²SCAN+rVV10 gap: 3.746 eV, spread 0.052 (3.734)
r²SCAN+rVV10 direct gap: 3.751 eV, spread 0.062 (3.737)
gap in the hybrid: 5.829 eV, spread 0.064 (5.815)
mean inverse hole mass: 0.17 per electron mass, spread 0.03 (0.17)
mean inverse electron mass: 0.67 per electron mass, spread 0.08 (0.69)

Polymorph F2 at 750 K: F2-1 59%, F2-21 25%, F2-3 12%, F2-81 3.9%. That is 2.3 effective orderings, and DFT moved 14% of the weight.
volume: 13.84 Å³/atom, spread 0.02 (13.84)
r²SCAN+rVV10 gap: 3.771 eV, spread 0.064 (3.752)
r²SCAN+rVV10 direct gap: 3.781 eV, spread 0.075 (3.759)
gap in the hybrid: 5.860 eV, spread 0.078 (5.837)
mean inverse hole mass: 0.17 per electron mass, spread 0.04 (0.17)
mean inverse electron mass: 0.63 per electron mass, spread 0.10 (0.66)

Polymorph F2 at 900 K: F2-1 42%, F2-21 35%, F2-3 13%, F2-81 10%. That is 3.1 effective orderings, and DFT moved 17% of the weight.
volume: 13.85 Å³/atom, spread 0.02 (13.85)
r²SCAN+rVV10 gap: 3.793 eV, spread 0.065 (3.773)
r²SCAN+rVV10 direct gap: 3.808 eV, spread 0.078 (3.784)
gap in the hybrid: 5.888 eV, spread 0.080 (5.863)
mean inverse hole mass: 0.16 per electron mass, spread 0.04 (0.17)
mean inverse electron mass: 0.60 per electron mass, spread 0.11 (0.63)

Polymorph F2 at 1050 K: F2-21 39%, F2-1 30%, F2-81 19%, F2-3 12%. That is 3.4 effective orderings, and DFT moved 16% of the weight.
volume: 13.86 Å³/atom, spread 0.02 (13.85)
r²SCAN+rVV10 gap: 3.811 eV, spread 0.061 (3.793)
r²SCAN+rVV10 direct gap: 3.830 eV, spread 0.074 (3.809)
gap in the hybrid: 5.910 eV, spread 0.075 (5.888)
mean inverse hole mass: 0.16 per electron mass, spread 0.05 (0.17)
mean inverse electron mass: 0.56 per electron mass, spread 0.11 (0.59)

Polymorph F2 at 1200 K: F2-21 40%, F2-81 29%, F2-1 21%, F2-3 11%. That is 3.4 effective orderings, and DFT moved 14% of the weight.
volume: 13.86 Å³/atom, spread 0.02 (13.86)
r²SCAN+rVV10 gap: 3.823 eV, spread 0.054 (3.809)
r²SCAN+rVV10 direct gap: 3.847 eV, spread 0.067 (3.829)
gap in the hybrid: 5.926 eV, spread 0.068 (5.908)
mean inverse hole mass: 0.16 per electron mass, spread 0.04 (0.17)
mean inverse electron mass: 0.54 per electron mass, spread 0.10 (0.56)

Polymorph F2 at 1500 K: F2-81 48%, F2-21 34%, F2-1 11%, F2-3 7.6%. That is 2.8 effective orderings, and DFT moved 8.4% of the weight.
volume: 13.86 Å³/atom, spread 0.02 (13.86)
r²SCAN+rVV10 gap: 3.838 eV, spread 0.042 (3.829)
r²SCAN+rVV10 direct gap: 3.868 eV, spread 0.053 (3.857)
gap in the hybrid: 5.946 eV, spread 0.053 (5.935)
mean inverse hole mass: 0.17 per electron mass, spread 0.04 (0.17)
mean inverse electron mass: 0.50 per electron mass, spread 0.09 (0.52)

Polymorph F2 at 1800 K: F2-81 62%, F2-21 26%, F2-1 5.8%, F2-3 5.2%. That is 2.1 effective orderings, and DFT moved 6.3% of the weight.
volume: 13.87 Å³/atom, spread 0.01 (13.87)
r²SCAN+rVV10 gap: 3.845 eV, spread 0.032 (3.840)
r²SCAN+rVV10 direct gap: 3.880 eV, spread 0.042 (3.873)
gap in the hybrid: 5.955 eV, spread 0.041 (5.950)
mean inverse hole mass: 0.17 per electron mass, spread 0.04 (0.17)
mean inverse electron mass: 0.47 per electron mass, spread 0.08 (0.48)

Polymorph S37, which is taken as one ordered structure:
volume: 13.97 Å³/atom
r²SCAN+rVV10 gap: 4.129 eV
r²SCAN+rVV10 direct gap: 4.129 eV
gap in the hybrid: 6.265 eV
mean inverse hole mass: 0.16 per electron mass
mean inverse electron mass: 0.64 per electron mass

Polymorph S614, which is taken as one ordered structure:
volume: 14.38 Å³/atom
r²SCAN+rVV10 gap: 4.072 eV
r²SCAN+rVV10 direct gap: 4.109 eV
gap in the hybrid: 6.239 eV
mean inverse hole mass: 0.19 per electron mass
mean inverse electron mass: 0.81 per electron mass

Polymorph S1482, which is taken as one ordered structure:
volume: 14.52 Å³/atom
r²SCAN+rVV10 gap: 4.522 eV
r²SCAN+rVV10 direct gap: 4.586 eV
gap in the hybrid: 6.754 eV
mean inverse hole mass: 0.33 per electron mass
mean inverse electron mass: 0.41 per electron mass

The average r²SCAN+rVV10 gap of polymorph F1 at 300 K, as each ordering's share times its value:
F1-1: 0.5767 × 4.199 = 2.4214
F1-7: 0.3115 × 3.950 = 1.2306
F1-13: 0.1117 × 3.877 = 0.4330
The sum is 4.0851 over shares of 0.9999, which gives 4.085 eV.

The average r²SCAN+rVV10 gap of polymorph F1 at 900 K, as each ordering's share times its value:
F1-7: 0.4309 × 3.950 = 1.7023
F1-13: 0.2887 × 3.877 = 1.1192
F1-1: 0.2117 × 4.199 = 0.8889
F1-44: 0.0688 × 3.934 = 0.2705
The sum is 3.9809 over shares of 1.0001, which gives 3.981 eV.

The average r²SCAN+rVV10 gap of polymorph F3 at 300 K, as each ordering's share times its value:
F3-1: 0.9692 × 4.175 = 4.0463
F3-4: 0.0295 × 4.254 = 0.1254
F3-15: 0.0013 × 3.810 = 0.0051
The sum is 4.1768 over shares of 1.0000, which gives 4.177 eV.

The average r²SCAN+rVV10 gap of polymorph F3 at 900 K, as each ordering's share times its value:
F3-1: 0.5197 × 4.175 = 2.1697
F3-4: 0.2405 × 4.254 = 1.0230
F3-15: 0.2398 × 3.810 = 0.9137
The sum is 4.1064 over shares of 1.0000, which gives 4.106 eV.

The average r²SCAN+rVV10 gap of polymorph F2 at 900 K, as each ordering's share times its value:
F2-1: 0.4234 × 3.719 = 1.5744
F2-21: 0.3479 × 3.856 = 1.3415
F2-3: 0.1265 × 3.822 = 0.4835
F2-81: 0.1022 × 3.853 = 0.3938
The sum is 3.7933 over shares of 1.0000, which gives 3.793 eV.

The mean density of states of polymorph F1 at 300 K, per eV and atom, every 0.2 eV from -8 eV, with each ordering's valence top or Fermi level at 0:
0.45 0.33 0.06 0.08 0.20 0.37 0.39 0.35 0.56 0.69 0.59 0.34 0.28 0.22 0.18 0.31 0.42 0.57 0.67 0.62 0.57 0.50 0.46 0.47 0.56 0.65 0.67 0.69 0.73 0.80 0.91 1.01 0.94 0.87 0.81 0.68 0.48 0.29 0.08 0.12 0.17 0.01 0.00 0.00 0.00 0.00 0.00 0.00 0.00 0.00 0.00 0.00 0.00 0.00 0.00 0.00 0.00 0.00 0.00 0.01 0.05 0.12 0.20 0.19 0.18 0.15 0.19 0.19 0.24 0.30 0.28 0.24 0.22 0.24 0.23 0.17 0.18 0.25 0.38 0.38 0.41 0.46 0.44 0.44 0.45 0.42 0.39 0.41 0.46 0.49 0.47 0.46

The mean density of states of polymorph F1 at 900 K, per eV and atom, every 0.2 eV from -8 eV, with each ordering's valence top or Fermi level at 0:
0.39 0.14 0.05 0.16 0.31 0.32 0.38 0.43 0.67 0.70 0.43 0.35 0.21 0.20 0.25 0.36 0.50 0.63 0.69 0.62 0.52 0.46 0.47 0.52 0.62 0.69 0.67 0.70 0.78 0.85 0.93 0.97 0.96 0.82 0.72 0.59 0.38 0.13 0.08 0.12 0.14 0.01 0.00 0.00 0.00 0.00 0.00 0.00 0.00 0.00 0.00 0.00 0.00 0.00 0.00 0.00 0.00 0.00 0.00 0.02 0.10 0.16 0.21 0.19 0.18 0.18 0.19 0.19 0.23 0.29 0.29 0.25 0.21 0.22 0.20 0.18 0.24 0.32 0.39 0.39 0.40 0.46 0.45 0.44 0.42 0.39 0.43 0.46 0.48 0.50 0.46 0.44

The mean density of states of polymorph F3 at 300 K, per eV and atom, every 0.2 eV from -8 eV, with each ordering's valence top or Fermi level at 0:
0.56 0.40 0.03 0.01 0.22 0.38 0.32 0.31 0.48 0.76 0.70 0.26 0.31 0.25 0.21 0.37 0.40 0.43 0.45 0.59 0.62 0.55 0.47 0.54 0.60 0.59 0.69 0.71 0.72 0.76 0.89 0.94 0.91 0.85 0.84 0.75 0.46 0.30 0.24 0.24 0.15 0.01 0.00 0.00 0.00 0.00 0.00 0.00 0.00 0.00 0.00 0.00 0.00 0.00 0.00 0.00 0.00 0.00 0.00 0.00 0.01 0.13 0.14 0.12 0.18 0.22 0.18 0.21 0.20 0.29 0.23 0.25 0.30 0.22 0.21 0.24 0.29 0.24 0.22 0.32 0.37 0.38 0.46 0.43 0.44 0.47 0.45 0.45 0.47 0.52 0.56 0.47

The mean density of states of polymorph F3 at 900 K, per eV and atom, every 0.2 eV from -8 eV, with each ordering's valence top or Fermi level at 0:
0.49 0.36 0.07 0.06 0.22 0.36 0.36 0.39 0.53 0.69 0.57 0.31 0.27 0.25 0.25 0.36 0.43 0.46 0.49 0.57 0.60 0.53 0.50 0.54 0.61 0.62 0.68 0.69 0.76 0.80 0.89 0.94 0.92 0.85 0.78 0.70 0.46 0.33 0.21 0.19 0.16 0.01 0.00 0.00 0.00 0.00 0.00 0.00 0.00 0.00 0.00 0.00 0.00 0.00 0.00 0.00 0.00 0.00 0.00 0.01 0.03 0.12 0.15 0.15 0.18 0.22 0.18 0.22 0.21 0.25 0.25 0.26 0.29 0.25 0.23 0.24 0.26 0.25 0.25 0.32 0.37 0.40 0.44 0.42 0.45 0.47 0.45 0.45 0.47 0.51 0.54 0.46

The mean density of states of polymorph F2 at 300 K, per eV and atom, every 0.2 eV from -8 eV, with each ordering's valence top or Fermi level at 0:
0.60 0.10 0.01 0.14 0.35 0.22 0.28 0.46 0.58 0.97 0.34 0.31 0.33 0.14 0.28 0.34 0.41 0.59 0.67 0.67 0.55 0.40 0.45 0.49 0.59 0.74 0.70 0.67 0.70 0.83 0.96 0.98 1.03 0.87 0.74 0.56 0.37 0.25 0.03 0.07 0.24 0.02 0.00 0.00 0.00 0.00 0.00 0.00 0.00 0.00 0.00 0.00 0.00 0.00 0.00 0.00 0.00 0.00 0.01 0.09 0.15 0.14 0.16 0.14 0.15 0.16 0.17 0.20 0.24 0.32 0.25 0.18 0.23 0.17 0.19 0.09 0.24 0.33 0.33 0.36 0.43 0.48 0.46 0.47 0.54 0.43 0.48 0.54 0.53 0.50 0.50 0.43

The mean density of states of polymorph F2 at 900 K, per eV and atom, every 0.2 eV from -8 eV, with each ordering's valence top or Fermi level at 0:
0.58 0.14 0.02 0.13 0.33 0.27 0.31 0.45 0.64 0.83 0.36 0.29 0.33 0.14 0.29 0.36 0.42 0.55 0.65 0.67 0.57 0.44 0.42 0.50 0.59 0.72 0.71 0.69 0.75 0.85 0.94 0.95 0.99 0.84 0.72 0.57 0.40 0.27 0.05 0.13 0.19 0.01 0.00 0.00 0.00 0.00 0.00 0.00 0.00 0.00 0.00 0.00 0.00 0.00 0.00 0.00 0.00 0.00 0.01 0.07 0.15 0.16 0.17 0.16 0.15 0.18 0.19 0.21 0.25 0.28 0.26 0.21 0.21 0.16 0.19 0.16 0.20 0.27 0.35 0.39 0.42 0.45 0.47 0.46 0.50 0.45 0.47 0.52 0.51 0.50 0.48 0.42

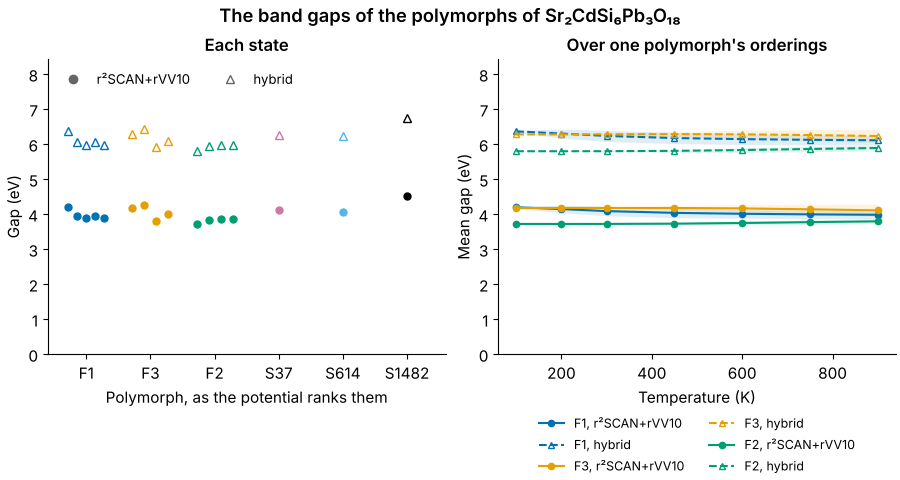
Left, the gaps of each polymorph's states that have DFT, with the hybrid's as triangles; in r²SCAN+rVV10 F1 has 3.88 to 4.20 eV, counting the cell that began quasirandom. Right, each polymorph with shared sites averaged over its own static orderings alone, with their spread shaded. In r²SCAN+rVV10 F1 has 4.09 eV at 300 K and 3.98 at 900 K; F3 has 4.18 eV at 300 K and 4.11 at 900 K; F2 has 3.72 eV at 300 K and 3.79 at 900 K.

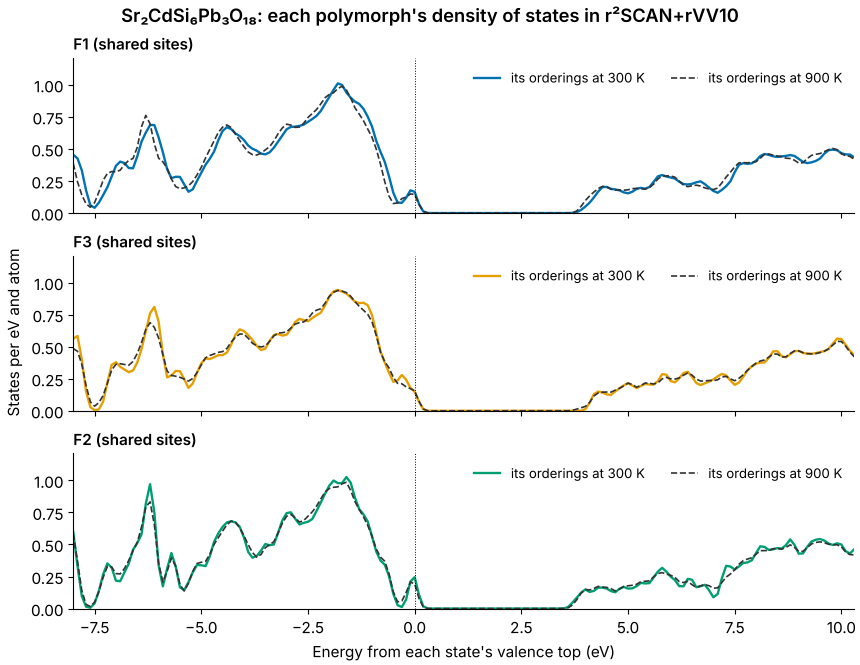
The density of states of F1, F3 and F2, the lowest 3 polymorphs in the potential at 300 K that have DFT. F1, F3 and F2 are each averaged over its own static orderings, as weighted at 300 and 900 K. Each state's valence top is put at 0, and each is smeared by 0.1 eV.
